# Optical properties: Lu6GeAu, polymorph F1

Lu6GeAu is treated as an alloy, with no charges.

Values are for ordering F1-1 (Pmc21) alone. It stands for 87% of this polymorph's weight at 300 K, which includes any orderings that have no DFT of their own.



### Set-up

The cell has 32 atoms, and these vectors in Å, which fix the axes x, y and z and all fractional coordinates: a₁ = (0.0000, 0.0000, 7.1931); a₂ = (9.1618, 0.0000, 0.0000); a₃ = (0.0000, 12.4681, 0.0000). The ground state is that of r²SCAN+rVV10 in VASP, at 600 eV on a 5×4×3 mesh, with 732 valence electrons.

```
       N       E                     dE             d eps       ncg     rms          rms(c)
DAV:   1    -0.116350168541E+04   -0.11635E+04   -0.16420E+01 22520   0.365E+01    0.823E+00
DAV:   2    -0.116300683767E+04    0.49485E+00   -0.10037E+01 24640   0.150E+01    0.406E+00
DAV:   3    -0.116264460320E+04    0.36223E+00   -0.18566E+00 21216   0.116E+01    0.524E+00
DAV:   4    -0.116274938031E+04   -0.10478E+00   -0.69219E-01 19800   0.760E+00    0.380E+00
DAV:   5    -0.116278018416E+04   -0.30804E-01   -0.34365E-01 17168   0.110E+01    0.165E+00
DAV:   6    -0.116278881780E+04   -0.86336E-02   -0.49682E-01 23632   0.490E+00    0.823E-01
DAV:   7    -0.116281236927E+04   -0.23551E-01   -0.28913E-01 18864   0.283E+00    0.584E-01
DAV:   8    -0.116282332657E+04   -0.10957E-01   -0.12991E-01 22360   0.177E+00    0.297E-01
DAV:   9    -0.116282509619E+04   -0.17696E-02   -0.45593E-02 22448   0.106E+00    0.242E-01
DAV:  10    -0.116282665408E+04   -0.15579E-02   -0.20855E-02 21160   0.856E-01    0.167E-01
DAV:  11    -0.116283008181E+04   -0.34277E-02   -0.16675E-02 22440   0.659E-01    0.883E-02
DAV:  12    -0.116283075813E+04   -0.67633E-03   -0.36204E-03 17544   0.374E-01    0.581E-02
DAV:  13    -0.116283094429E+04   -0.18616E-03   -0.15789E-03 18552   0.286E-01    0.412E-02
DAV:  14    -0.116283125518E+04   -0.31089E-03   -0.13091E-03 17288   0.145E-01    0.406E-02
DAV:  15    -0.116283127137E+04   -0.16186E-04   -0.83866E-04 17552   0.152E-01    0.323E-02
DAV:  16    -0.116283132418E+04   -0.52813E-04   -0.47798E-04 13920   0.106E-01    0.250E-02
DAV:  17    -0.116283134028E+04   -0.16101E-04   -0.14699E-04 12432   0.584E-02    0.200E-02
DAV:  18    -0.116283136148E+04   -0.21198E-04   -0.25710E-05  9960   0.503E-02    0.188E-02
DAV:  19    -0.116283134833E+04    0.13156E-04   -0.44212E-05 10904   0.953E-02    0.171E-02
DAV:  20    -0.116283137302E+04   -0.24694E-04   -0.11470E-05  8952   0.188E-01    0.969E-03
DAV:  21    -0.116283137454E+04   -0.15228E-05   -0.44658E-05 10944   0.711E-02
   1 F= -.11628314E+04 E0= -.11627563E+04  d E =-.150133E+00
```

Its density was then held while many empty bands were found on other meshes. ε₂ is the sum of the squared dipoles of all the vertical transitions at each energy, broadened by Gaussians of 0.2 eV, and ε₁ follows from it by the Kramers–Kronig relation. This treats electrons and holes as independent, so it has no excitons, no local fields and no transitions that need a phonon. These are the optical run's main settings.

```
ENCUT = 600
NBANDS = 600
ISMEAR = 0
SIGMA = 0.2
METAGGA = R2SCAN
LUSE_VDW = True
BPARAM = 11.95
CPARAM = 0.0093
ICHARG = 11
LOPTICS = True
OMEGAMAX = 120
NEDOS = 12001
CSHIFT = 0.01
```

### Convergence

Bands cross the Fermi level, so there is no gap, and the free electrons screen light with a plasma energy ωp, which their velocities at the Fermi level set. The run has no spin. Magnetic order or a larger cell, which it doesn't allow, could open a gap. A run is complete up to its top band's lowest level, measured from the Fermi level, and VASP rounds the number of bands up to suit its processors.

On the 3×3×2 mesh VASP gives this tensor of ωp², in eV²:

```
 plasma frequency squared (from intraband transitions)
       1.390       0.000       0.000
       0.000       0.000       0.000
       0.000       0.000       1.116
```

On the 4×3×2 mesh VASP gives this tensor of ωp², in eV²:

```
 plasma frequency squared (from intraband transitions)
       1.596       0.000       0.000
       0.000       0.000       0.000
       0.000       0.000       0.936
```

On the 4×3×3 mesh VASP gives this tensor of ωp², in eV²:

```
 plasma frequency squared (from intraband transitions)
       1.365       0.000       0.000
       0.000       0.592       0.000
       0.000       0.000       0.895
```

| Mesh | Distinct points | Bands | Complete to (eV) | ωp² along x (eV²) | Along y | Along z |
| --- | --- | --- | --- | --- | --- | --- |
| 3×3×2 | 8 | 608 | 18.51 | 1.39 | 0.00 | 1.12 |
| 4×3×2 | 12 | 608 | 18.47 | 1.60 | 0.00 | 0.94 |
| 4×3×3 | 12 | 608 | 18.47 | 1.36 | 0.59 | 0.90 |

A metal's sums are rough, so the meshes are averaged. The free electrons add −ωp² / (ω (ω + iγ)) to the tensor, with an assumed damping γ of 0.1 eV. VASP's mean ωp² is 0.877 eV², whose root is 0.94 eV. That is rough, and its filling is smeared by 0.2 eV. The calculation of the carriers, which interpolates the bands to a far denser mesh, gave principal plasma energies of 0.756, 0.816 and 0.991 eV. Those are used from here on, along their own axes: 0.756 eV along (0.00, 1.00, 0.00), 0.816 eV along (0.00, 0.00, 1.00) and 0.991 eV along (1.00, 0.00, 0.00).

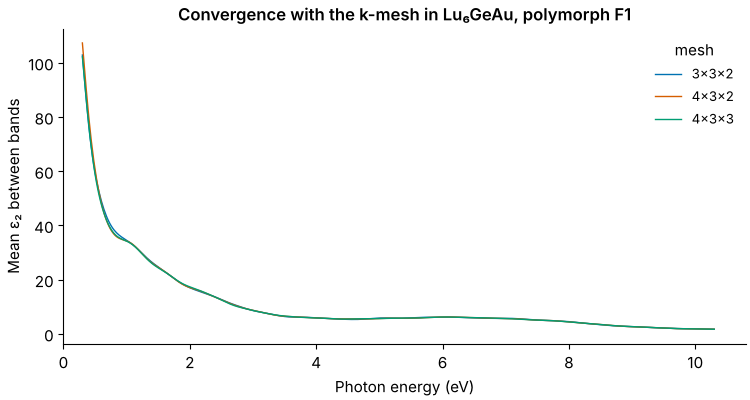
The mean ε₂ of transitions between bands on each k-mesh, as calculated, with no shift and no further smoothing.

### The spectrum

 These are rows of VASP's imaginary part, every 0.1 eV and then every 0.5, on the 4×3×3 mesh, which has only the transitions between bands.

```
  frequency dependent IMAGINARY DIELECTRIC FUNCTION (independent particle, no local field effects) density-density
     E(ev)      X         Y         Z
    0.100000  113.062769   66.563876   79.545634
    0.200000  149.450029   92.916340  109.459882
    0.300000  124.596304   86.417209   95.727651
    0.400000   88.435617   71.778964   71.660658
    0.500000   62.846893   59.387474   54.710424
    0.600000   48.093420   50.387390   44.809517
    0.700000   40.318132   44.366981   38.327037
    0.800000   36.332333   40.622725   34.404185
    0.900000   33.880852   38.594251   33.275582
    1.000000   31.957275   37.330159   33.378305
    1.100000   30.220658   35.520616   32.678966
    1.200000   28.195491   32.573997   31.121866
    1.300000   25.682098   29.077211   29.746552
    1.400000   23.136937   25.941255   28.962241
    1.500000   21.171946   23.486942   28.460813
    1.600000   19.813336   21.526617   27.530777
    1.700000   18.590152   19.871135   25.650516
    1.800000   17.414157   18.520713   23.203053
    1.900000   16.655653   17.448405   20.953759
    2.000000   16.350987   16.461217   19.254618
    2.100000   16.120299   15.403635   17.986764
    2.200000   15.656063   14.320294   16.858813
    2.300000   14.882494   13.297785   15.750647
    2.400000   13.908520   12.338780   14.576665
    2.500000   12.884958   11.447014   13.171713
    2.600000   11.903623   10.675271   11.615017
    2.700000   11.069138   10.085443   10.240250
    2.800000   10.418187    9.623211    9.272230
    2.900000    9.847619    9.126144    8.635659
    3.000000    9.275568    8.586776    8.102384
    3.100000    8.723362    8.156480    7.515863
    3.200000    8.209783    7.862161    6.884880
    3.300000    7.707486    7.558695    6.366910
    3.400000    7.300757    7.141259    6.088069
    3.500000    7.160402    6.646117    5.942676
    3.600000    7.217229    6.233994    5.708278
    3.700000    7.201215    6.091160    5.330778
    3.800000    7.062728    6.169351    4.974479
    3.900000    6.956691    6.197232    4.800704
    4.000000    6.911042    6.051820    4.787045
    4.100000    6.815028    5.856727    4.794818
    4.200000    6.578358    5.756795    4.750306
    4.300000    6.239603    5.779944    4.680603
    4.400000    5.945492    5.868188    4.637033
    4.500000    5.745959    5.997898    4.686194
    4.600000    5.571916    6.170096    4.851705
    4.700000    5.408040    6.296764    5.042188
    4.800000    5.320966    6.303501    5.152354
    4.900000    5.379177    6.249872    5.180257
    5.000000    5.575806    6.205655    5.194401
    5.100000    5.801724    6.150996    5.236787
    5.200000    5.923726    6.076900    5.305334
    5.300000    5.892512    6.049371    5.409640
    5.400000    5.766002    6.092843    5.555010
    5.500000    5.638853    6.159791    5.698257
    5.600000    5.567446    6.219200    5.821777
    5.700000    5.581328    6.263721    5.980640
    5.800000    5.689867    6.282858    6.194634
    5.900000    5.840376    6.262157    6.398132
    6.000000    5.951136    6.209376    6.520853
    6.100000    5.977813    6.171888    6.519898
    6.200000    5.931920    6.175090    6.395229
    6.300000    5.863571    6.178797    6.241772
    6.400000    5.794443    6.143639    6.189630
    6.500000    5.694949    6.072393    6.261592
    6.600000    5.543848    5.990143    6.362686
    6.700000    5.386418    5.925852    6.389436
    6.800000    5.305866    5.869519    6.297456
    6.900000    5.332533    5.774739    6.123535
    7.000000    5.421887    5.626976    5.940466
    7.100000    5.485076    5.455344    5.785125
    7.200000    5.433103    5.274454    5.664357
    7.300000    5.263510    5.106909    5.571808
    7.400000    5.089427    4.997561    5.487911
    7.500000    5.033279    4.927194    5.384675
    7.600000    5.094828    4.834760    5.218711
    7.700000    5.153832    4.698374    4.976636
    7.800000    5.113709    4.525466    4.728565
    7.900000    4.973928    4.330611    4.540272
    8.000000    4.779354    4.133390    4.371729
    8.100000    4.555865    3.951355    4.156824
    8.200000    4.298207    3.796977    3.914905
    8.300000    4.020572    3.662862    3.721801
    8.400000    3.756129    3.515656    3.602759
    8.500000    3.530285    3.331755    3.495203
    8.600000    3.352645    3.126482    3.323705
    8.700000    3.194442    2.951417    3.089274
    8.800000    3.017862    2.845735    2.869201
    8.900000    2.828747    2.789917    2.727214
    9.000000    2.659231    2.734561    2.651837
    9.100000    2.526800    2.649047    2.594263
    9.200000    2.418934    2.530895    2.524899
    9.300000    2.317116    2.399894    2.436278
    9.400000    2.214129    2.281678    2.327554
    9.500000    2.101582    2.178359    2.209879
    9.600000    1.988203    2.071189    2.104643
    9.700000    1.906819    1.965902    2.030879
    9.800000    1.870872    1.896825    1.993165
    9.900000    1.854847    1.865568    1.971318
   10.000000    1.832284    1.829790    1.935991
   10.100000    1.803992    1.764034    1.880435
   10.200000    1.776009    1.682427    1.820054
   10.300000    1.745000    1.614963    1.765446
   10.500000    1.685268    1.575751    1.660133
   11.000000    1.355983    1.463526    1.398057
   11.500000    1.129219    1.190802    1.171610
   12.000000    0.893256    0.952463    0.933762
   12.500000    0.774206    0.810800    0.790264
   13.000000    0.710570    0.670115    0.680175
   13.500000    0.581195    0.582020    0.556094
   14.000000    0.448293    0.470863    0.440638
   14.500000    0.391564    0.404863    0.382137
   15.000000    0.354267    0.358591    0.347463
   15.500000    0.333798    0.329255    0.322817
   16.000000    0.308439    0.298049    0.298325
   16.500000    0.304181    0.284739    0.293316
   17.000000    0.292320    0.287324    0.282422
   17.500000    0.276723    0.292216    0.282182
   18.000000    0.280912    0.290637    0.272558
```

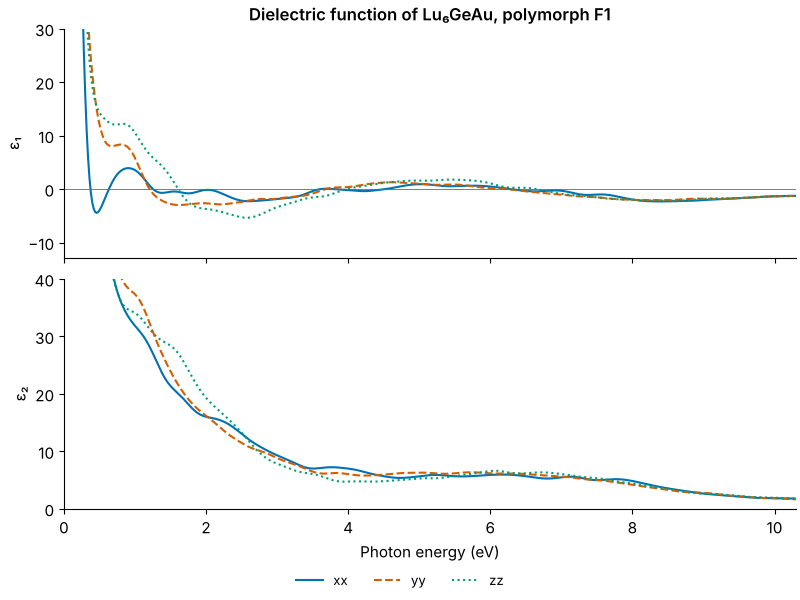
The real (top) and imaginary (bottom) diagonal parts of the dielectric tensor from independent transitions in r²SCAN+rVV10, with the free electrons' term. It is drawn from 0.1 eV, with the scales cut.

The table gives the tensor that results, in the axes above, each value as a mean over 0.02 eV. The complex index is n + ik = √ε, the absorption coefficient is α = 4πk/λ, and the reflectance face on is |(√ε − 1)/(√ε + 1)|². In the table n, k and α are those of the mean of the tensor's diagonal, and R is the mean over its three principal polarisations.

| Energy (eV) | ε₁ xx | ε₁ yy | ε₁ zz | ε₂ xx | ε₂ yy | ε₂ zz | n | k | α (1/µm) | R (%) |
| --- | --- | --- | --- | --- | --- | --- | --- | --- | --- | --- |
| 0.2 | 76.21 | 83.64 | 75.72 | 162.17 | 117.85 | 105.85 | 10.706 | 6.007 | 12.18 | 75.1 |
| 0.3 | 17.69 | 41.60 | 36.95 | 127.04 | 101.36 | 91.46 | 8.468 | 6.295 | 19.14 | 73.7 |
| 0.4 | -2.58 | 21.44 | 19.17 | 87.30 | 80.81 | 69.72 | 6.818 | 5.814 | 23.57 | 71.3 |
| 0.5 | -3.99 | 12.15 | 14.31 | 61.74 | 64.79 | 54.50 | 5.844 | 5.163 | 26.17 | 68.3 |
| 0.6 | -1.04 | 8.51 | 12.80 | 47.75 | 52.69 | 45.69 | 5.288 | 4.606 | 28.01 | 65.3 |
| 0.7 | 1.76 | 8.06 | 12.08 | 40.23 | 44.73 | 39.88 | 4.977 | 4.180 | 29.66 | 62.7 |
| 0.8 | 3.39 | 8.33 | 12.16 | 36.08 | 40.41 | 36.24 | 4.815 | 3.902 | 31.64 | 60.8 |
| 0.9 | 3.91 | 7.81 | 11.96 | 33.56 | 38.44 | 34.73 | 4.708 | 3.778 | 34.46 | 59.9 |
| 1.0 | 3.55 | 5.82 | 10.53 | 31.85 | 37.34 | 34.08 | 4.565 | 3.770 | 38.21 | 59.7 |
| 1.1 | 2.37 | 2.78 | 8.40 | 30.35 | 35.51 | 32.97 | 4.345 | 3.790 | 42.26 | 59.6 |
| 1.2 | 0.75 | 0.12 | 6.59 | 28.35 | 32.53 | 31.38 | 4.083 | 3.766 | 45.81 | 59.3 |
| 1.3 | -0.43 | -1.45 | 5.29 | 25.73 | 29.29 | 30.00 | 3.841 | 3.690 | 48.62 | 58.7 |
| 1.4 | -0.71 | -2.30 | 4.01 | 23.19 | 26.44 | 29.11 | 3.646 | 3.600 | 51.08 | 58.0 |
| 1.5 | -0.50 | -2.80 | 2.27 | 21.38 | 23.94 | 28.39 | 3.481 | 3.530 | 53.66 | 57.3 |
| 1.6 | -0.50 | -2.98 | 0.13 | 20.15 | 21.74 | 27.19 | 3.312 | 3.476 | 56.37 | 56.8 |
| 1.7 | -0.75 | -2.94 | -1.77 | 18.90 | 19.88 | 25.27 | 3.131 | 3.409 | 58.74 | 56.2 |
| 1.8 | -0.76 | -2.80 | -2.97 | 17.54 | 18.38 | 23.03 | 2.966 | 3.312 | 60.43 | 55.4 |
| 1.9 | -0.42 | -2.67 | -3.52 | 16.52 | 17.18 | 20.97 | 2.842 | 3.206 | 61.74 | 54.4 |
| 2.0 | -0.16 | -2.66 | -3.73 | 16.02 | 16.19 | 19.31 | 2.750 | 3.122 | 63.28 | 53.7 |
| 2.1 | -0.27 | -2.79 | -3.91 | 15.75 | 15.20 | 18.03 | 2.662 | 3.067 | 65.29 | 53.3 |
| 2.2 | -0.71 | -2.87 | -4.22 | 15.41 | 14.13 | 16.90 | 2.559 | 3.025 | 67.44 | 53.1 |
| 2.3 | -1.29 | -2.78 | -4.59 | 14.84 | 13.11 | 15.77 | 2.447 | 2.978 | 69.43 | 52.8 |
| 2.4 | -1.82 | -2.60 | -4.97 | 14.03 | 12.23 | 14.58 | 2.328 | 2.924 | 71.13 | 52.5 |
| 2.5 | -2.17 | -2.41 | -5.28 | 13.05 | 11.46 | 13.26 | 2.205 | 2.855 | 72.34 | 52.1 |
| 2.6 | -2.28 | -2.17 | -5.36 | 12.08 | 10.79 | 11.81 | 2.091 | 2.764 | 72.84 | 51.4 |
| 2.7 | -2.22 | -1.93 | -5.09 | 11.24 | 10.31 | 10.40 | 2.001 | 2.661 | 72.83 | 50.4 |
| 2.8 | -2.13 | -1.86 | -4.55 | 10.53 | 9.91 | 9.24 | 1.930 | 2.563 | 72.75 | 49.3 |
| 2.9 | -2.01 | -1.88 | -3.92 | 9.88 | 9.40 | 8.42 | 1.869 | 2.470 | 72.60 | 48.1 |
| 3.0 | -1.87 | -1.80 | -3.39 | 9.30 | 8.82 | 7.85 | 1.819 | 2.379 | 72.33 | 46.8 |
| 3.1 | -1.73 | -1.61 | -2.98 | 8.77 | 8.32 | 7.36 | 1.776 | 2.294 | 72.09 | 45.5 |
| 3.2 | -1.59 | -1.47 | -2.61 | 8.23 | 7.91 | 6.88 | 1.734 | 2.212 | 71.76 | 44.2 |
| 3.3 | -1.35 | -1.36 | -2.17 | 7.66 | 7.46 | 6.48 | 1.696 | 2.122 | 70.98 | 42.5 |
| 3.4 | -0.91 | -1.18 | -1.79 | 7.18 | 6.95 | 6.24 | 1.676 | 2.025 | 69.79 | 40.6 |
| 3.5 | -0.39 | -0.84 | -1.56 | 6.99 | 6.47 | 6.06 | 1.680 | 1.937 | 68.71 | 38.7 |
| 3.6 | -0.03 | -0.36 | -1.45 | 7.07 | 6.17 | 5.76 | 1.695 | 1.868 | 68.16 | 37.3 |
| 3.7 | 0.06 | 0.07 | -1.24 | 7.20 | 6.13 | 5.32 | 1.711 | 1.817 | 68.13 | 36.1 |
| 3.8 | -0.01 | 0.27 | -0.83 | 7.22 | 6.21 | 4.91 | 1.722 | 1.776 | 68.40 | 35.1 |
| 3.9 | -0.11 | 0.31 | -0.32 | 7.13 | 6.18 | 4.73 | 1.728 | 1.740 | 68.78 | 34.0 |
| 4.0 | -0.21 | 0.37 | 0.08 | 6.99 | 6.02 | 4.74 | 1.732 | 1.708 | 69.24 | 33.1 |
| 4.1 | -0.32 | 0.55 | 0.33 | 6.79 | 5.86 | 4.77 | 1.732 | 1.677 | 69.68 | 32.4 |
| 4.2 | -0.39 | 0.77 | 0.52 | 6.50 | 5.78 | 4.75 | 1.730 | 1.641 | 69.84 | 31.6 |
| 4.3 | -0.35 | 0.97 | 0.74 | 6.16 | 5.79 | 4.72 | 1.736 | 1.600 | 69.74 | 30.8 |
| 4.4 | -0.21 | 1.12 | 0.96 | 5.88 | 5.85 | 4.73 | 1.753 | 1.566 | 69.82 | 30.1 |
| 4.5 | -0.05 | 1.22 | 1.15 | 5.66 | 5.94 | 4.79 | 1.774 | 1.540 | 70.25 | 29.6 |
| 4.6 | 0.15 | 1.27 | 1.29 | 5.47 | 6.06 | 4.88 | 1.796 | 1.523 | 71.00 | 29.2 |
| 4.7 | 0.41 | 1.24 | 1.40 | 5.37 | 6.17 | 4.95 | 1.818 | 1.513 | 72.05 | 29.0 |
| 4.8 | 0.65 | 1.16 | 1.50 | 5.39 | 6.24 | 5.04 | 1.839 | 1.510 | 73.44 | 28.9 |
| 4.9 | 0.82 | 1.09 | 1.57 | 5.49 | 6.26 | 5.15 | 1.859 | 1.515 | 75.25 | 29.0 |
| 5.0 | 0.90 | 1.00 | 1.58 | 5.64 | 6.28 | 5.26 | 1.872 | 1.530 | 77.55 | 29.3 |
| 5.1 | 0.88 | 0.89 | 1.55 | 5.79 | 6.27 | 5.31 | 1.870 | 1.547 | 79.98 | 29.6 |
| 5.2 | 0.76 | 0.80 | 1.58 | 5.88 | 6.18 | 5.30 | 1.861 | 1.555 | 81.94 | 29.8 |
| 5.3 | 0.62 | 0.80 | 1.69 | 5.86 | 6.10 | 5.35 | 1.857 | 1.554 | 83.46 | 29.8 |
| 5.4 | 0.53 | 0.84 | 1.77 | 5.76 | 6.09 | 5.51 | 1.861 | 1.555 | 85.11 | 29.9 |
| 5.5 | 0.54 | 0.84 | 1.76 | 5.66 | 6.16 | 5.70 | 1.868 | 1.563 | 87.13 | 30.1 |
| 5.6 | 0.59 | 0.77 | 1.71 | 5.62 | 6.27 | 5.85 | 1.874 | 1.578 | 89.59 | 30.4 |
| 5.7 | 0.63 | 0.61 | 1.64 | 5.65 | 6.34 | 6.02 | 1.876 | 1.600 | 92.46 | 30.8 |
| 5.8 | 0.63 | 0.41 | 1.54 | 5.72 | 6.33 | 6.21 | 1.871 | 1.626 | 95.60 | 31.4 |
| 5.9 | 0.58 | 0.26 | 1.35 | 5.80 | 6.25 | 6.41 | 1.861 | 1.653 | 98.84 | 31.9 |
| 6.0 | 0.47 | 0.18 | 1.07 | 5.88 | 6.16 | 6.57 | 1.845 | 1.682 | 102.27 | 32.5 |
| 6.1 | 0.33 | 0.13 | 0.70 | 5.93 | 6.13 | 6.60 | 1.819 | 1.710 | 105.73 | 33.1 |
| 6.2 | 0.15 | 0.04 | 0.38 | 5.95 | 6.14 | 6.45 | 1.785 | 1.731 | 108.75 | 33.6 |
| 6.3 | -0.04 | -0.10 | 0.25 | 5.90 | 6.15 | 6.23 | 1.751 | 1.740 | 111.13 | 33.9 |
| 6.4 | -0.21 | -0.27 | 0.25 | 5.80 | 6.12 | 6.13 | 1.723 | 1.746 | 113.25 | 34.2 |
| 6.5 | -0.35 | -0.44 | 0.23 | 5.66 | 6.04 | 6.17 | 1.699 | 1.753 | 115.49 | 34.4 |
| 6.6 | -0.43 | -0.56 | 0.09 | 5.49 | 5.94 | 6.27 | 1.674 | 1.762 | 117.84 | 34.8 |
| 6.7 | -0.42 | -0.67 | -0.14 | 5.33 | 5.85 | 6.33 | 1.649 | 1.769 | 120.15 | 35.0 |
| 6.8 | -0.33 | -0.79 | -0.42 | 5.25 | 5.78 | 6.30 | 1.626 | 1.776 | 122.43 | 35.3 |
| 6.9 | -0.26 | -0.92 | -0.68 | 5.32 | 5.69 | 6.19 | 1.604 | 1.787 | 124.94 | 35.6 |
| 7.0 | -0.32 | -1.04 | -0.90 | 5.47 | 5.60 | 6.04 | 1.581 | 1.803 | 127.95 | 36.2 |
| 7.1 | -0.54 | -1.18 | -1.08 | 5.57 | 5.51 | 5.87 | 1.548 | 1.825 | 131.31 | 37.0 |
| 7.2 | -0.84 | -1.33 | -1.21 | 5.53 | 5.36 | 5.68 | 1.502 | 1.839 | 134.18 | 37.7 |
| 7.3 | -1.06 | -1.41 | -1.30 | 5.32 | 5.19 | 5.54 | 1.455 | 1.837 | 135.92 | 38.1 |
| 7.4 | -1.10 | -1.46 | -1.40 | 5.08 | 5.06 | 5.43 | 1.421 | 1.827 | 137.03 | 38.2 |
| 7.5 | -1.03 | -1.54 | -1.55 | 4.98 | 4.98 | 5.32 | 1.397 | 1.824 | 138.62 | 38.4 |
| 7.6 | -1.02 | -1.67 | -1.72 | 5.04 | 4.88 | 5.16 | 1.372 | 1.832 | 141.08 | 38.9 |
| 7.7 | -1.17 | -1.80 | -1.85 | 5.13 | 4.73 | 4.94 | 1.338 | 1.844 | 143.89 | 39.7 |
| 7.8 | -1.43 | -1.90 | -1.92 | 5.14 | 4.54 | 4.72 | 1.296 | 1.852 | 146.40 | 40.5 |
| 7.9 | -1.71 | -1.97 | -1.96 | 5.03 | 4.35 | 4.55 | 1.251 | 1.856 | 148.60 | 41.3 |
| 8.0 | -1.96 | -2.02 | -2.03 | 4.83 | 4.17 | 4.39 | 1.202 | 1.857 | 150.54 | 42.1 |
| 8.1 | -2.15 | -2.05 | -2.11 | 4.57 | 3.98 | 4.20 | 1.149 | 1.850 | 151.86 | 42.9 |
| 8.2 | -2.26 | -2.06 | -2.15 | 4.28 | 3.80 | 3.98 | 1.097 | 1.832 | 152.28 | 43.4 |
| 8.3 | -2.30 | -2.06 | -2.13 | 4.01 | 3.64 | 3.78 | 1.053 | 1.809 | 152.22 | 43.7 |
| 8.4 | -2.32 | -2.08 | -2.12 | 3.77 | 3.48 | 3.64 | 1.015 | 1.789 | 152.30 | 44.1 |
| 8.5 | -2.30 | -2.08 | -2.16 | 3.54 | 3.29 | 3.50 | 0.973 | 1.769 | 152.40 | 44.6 |
| 8.6 | -2.27 | -2.03 | -2.20 | 3.34 | 3.09 | 3.29 | 0.930 | 1.742 | 151.84 | 44.9 |
| 8.7 | -2.24 | -1.93 | -2.18 | 3.15 | 2.95 | 3.05 | 0.893 | 1.707 | 150.51 | 45.0 |
| 8.8 | -2.21 | -1.84 | -2.07 | 2.97 | 2.87 | 2.84 | 0.867 | 1.670 | 148.97 | 44.7 |
| 8.9 | -2.15 | -1.80 | -1.94 | 2.79 | 2.83 | 2.70 | 0.847 | 1.638 | 147.72 | 44.4 |
| 9.0 | -2.06 | -1.81 | -1.84 | 2.64 | 2.77 | 2.63 | 0.831 | 1.611 | 146.95 | 44.1 |
| 9.1 | -1.98 | -1.84 | -1.77 | 2.52 | 2.68 | 2.57 | 0.814 | 1.590 | 146.65 | 44.1 |
| 9.2 | -1.92 | -1.86 | -1.74 | 2.41 | 2.53 | 2.52 | 0.792 | 1.570 | 146.42 | 44.2 |
| 9.3 | -1.85 | -1.82 | -1.73 | 2.30 | 2.38 | 2.44 | 0.768 | 1.547 | 145.79 | 44.4 |
| 9.4 | -1.78 | -1.76 | -1.72 | 2.21 | 2.26 | 2.34 | 0.746 | 1.520 | 144.85 | 44.4 |
| 9.5 | -1.72 | -1.70 | -1.69 | 2.11 | 2.16 | 2.22 | 0.725 | 1.493 | 143.77 | 44.3 |
| 9.6 | -1.65 | -1.65 | -1.62 | 2.02 | 2.05 | 2.10 | 0.704 | 1.462 | 142.22 | 44.1 |
| 9.7 | -1.56 | -1.57 | -1.53 | 1.93 | 1.95 | 2.03 | 0.691 | 1.425 | 140.14 | 43.5 |
| 9.8 | -1.47 | -1.48 | -1.45 | 1.88 | 1.88 | 1.99 | 0.689 | 1.393 | 138.34 | 42.5 |
| 9.9 | -1.40 | -1.41 | -1.40 | 1.85 | 1.86 | 1.97 | 0.690 | 1.371 | 137.54 | 41.7 |
| 10.0 | -1.35 | -1.37 | -1.38 | 1.83 | 1.83 | 1.93 | 0.687 | 1.356 | 137.42 | 41.4 |
| 10.1 | -1.30 | -1.36 | -1.36 | 1.81 | 1.77 | 1.88 | 0.678 | 1.341 | 137.32 | 41.2 |
| 10.2 | -1.28 | -1.32 | -1.33 | 1.79 | 1.69 | 1.82 | 0.668 | 1.325 | 136.94 | 41.1 |
| 10.5 | -1.25 | -1.14 | -1.26 | 1.69 | 1.60 | 1.68 | 0.647 | 1.279 | 136.07 | 40.4 |
| 11.0 | -1.17 | -1.08 | -1.18 | 1.34 | 1.44 | 1.40 | 0.573 | 1.213 | 135.29 | 41.9 |
| 11.5 | -0.99 | -0.95 | -1.00 | 1.14 | 1.19 | 1.17 | 0.521 | 1.118 | 130.28 | 41.5 |
| 12.0 | -0.79 | -0.82 | -0.86 | 0.89 | 0.98 | 0.93 | 0.459 | 1.016 | 123.59 | 41.9 |
| 12.5 | -0.61 | -0.66 | -0.64 | 0.78 | 0.81 | 0.79 | 0.438 | 0.909 | 115.18 | 39.5 |
| 13.0 | -0.50 | -0.51 | -0.53 | 0.71 | 0.67 | 0.69 | 0.418 | 0.827 | 109.02 | 38.0 |
| 13.5 | -0.39 | -0.35 | -0.39 | 0.58 | 0.58 | 0.55 | 0.391 | 0.728 | 99.59 | 36.5 |
| 14.0 | -0.24 | -0.25 | -0.23 | 0.45 | 0.48 | 0.45 | 0.373 | 0.617 | 87.57 | 34.2 |
| 14.5 | -0.09 | -0.10 | -0.09 | 0.40 | 0.40 | 0.38 | 0.393 | 0.498 | 73.20 | 28.2 |
| 15.0 | 0.03 | 0.02 | 0.03 | 0.35 | 0.36 | 0.35 | 0.438 | 0.402 | 61.11 | 21.4 |
| 15.5 | 0.14 | 0.12 | 0.14 | 0.33 | 0.33 | 0.33 | 0.496 | 0.334 | 52.40 | 15.6 |
| 16.0 | 0.24 | 0.23 | 0.23 | 0.31 | 0.29 | 0.29 | 0.553 | 0.270 | 43.81 | 11.0 |
| 16.5 | 0.30 | 0.32 | 0.32 | 0.30 | 0.29 | 0.29 | 0.611 | 0.241 | 40.32 | 7.9 |
| 17.0 | 0.37 | 0.39 | 0.39 | 0.29 | 0.29 | 0.29 | 0.656 | 0.219 | 37.75 | 6.0 |
| 17.5 | 0.43 | 0.45 | 0.44 | 0.28 | 0.29 | 0.28 | 0.693 | 0.204 | 36.22 | 4.7 |
| 18.0 | 0.47 | 0.48 | 0.47 | 0.28 | 0.29 | 0.27 | 0.714 | 0.196 | 35.77 | 4.0 |

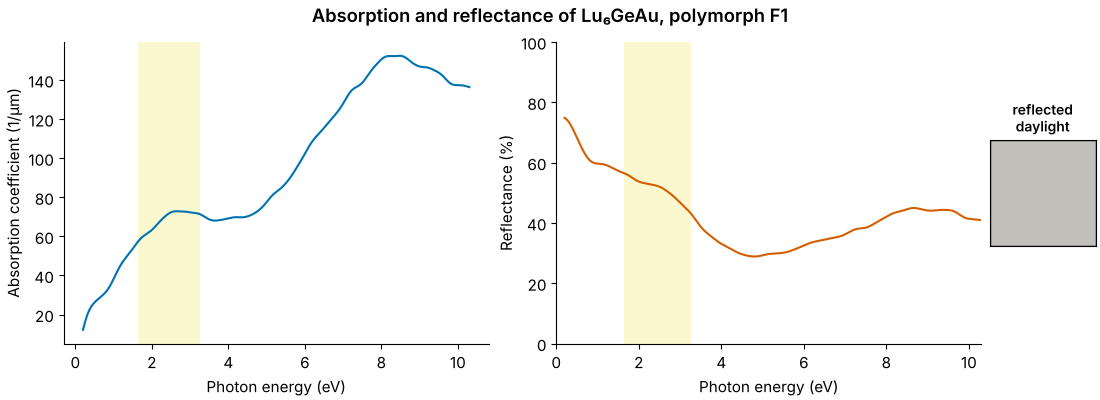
The absorption coefficient of the mean permittivity (left), and the reflectance face on as a mean over polarisations, smoothed by 0.05 eV (middle). Yellow marks the visible range. The square is the colour of reflected daylight.

Reflected daylight has the CIELAB coordinates L* 78, a* -1, b* 3, which is light grey.

### Energy loss and films

A fast electron loses energy in proportion to −Im(1/ε), which peaks at a plasmon, where ε₁ passes through zero. A peak at which ε₁ stays far from zero comes from transitions between bands, and the main plasmon can lie above the range shown. Local fields, which are left out, move such peaks.

A free-standing film of thickness d passes the share |(1 − r²) e^(iδ) / (1 − r² e^(2iδ))|² of the light, with r = (√ε − 1)/(√ε + 1) and δ = 2π √ε d/λ. The table gives it in %, for the mean permittivity.

| Wavelength (nm) | 5 nm | 20 nm | 50 nm |
| --- | --- | --- | --- |
| 193 | 44.7 | 8.5 | 0.3 |
| 248 | 53.8 | 15.7 | 1.7 |
| 355 | 59.8 | 19.3 | 2.8 |
| 405 | 56.4 | 16.4 | 2.1 |
| 486 | 51.1 | 13.2 | 1.6 |
| 589 | 48.3 | 12.4 | 1.9 |
| 656 | 48.1 | 12.4 | 2.0 |
| 1064 | 46.5 | 12.2 | 2.9 |
| 1550 | 52.3 | 15.7 | 4.4 |
| 2500 | 52.2 | 15.6 | 4.3 |

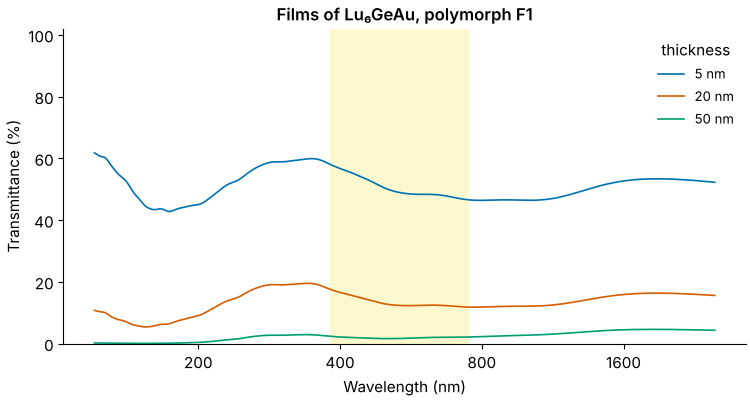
The transmittance of free-standing films of fine grains. Yellow marks the visible range.

### Error bars

Each value was found again on each mesh alone. Its error bar is their standard deviation. The meshes are close to each other, and all have the same count along a₂, so that covers only part of the sampling's error, and not the smearing, the functional or the assumed damping. Every mesh has the carriers' plasma energies, whose own error is left out.

|  | Value | 3×3×2 | 4×3×2 | 4×3×3 | ± |
| --- | --- | --- | --- | --- | --- |
| Reflectance at 193 nm (%) | 34.2 | 34.3 | 34.3 | 34.1 | 0.1 |
| Reflectance at 450 nm (%) | 49.8 | 50.2 | 49.8 | 49.4 | 0.4 |
| Reflectance at 589 nm (%) | 53.3 | 53.2 | 53.2 | 53.4 | 0.1 |
| Reflectance at 1550 nm (%) | 60.8 | 61.3 | 60.6 | 60.6 | 0.4 |

### Limits

n, k, α, the loss function and the films use the plain mean of ε, which is rough wherever ε₁ has unlike signs along the axes.

Further known sources of error: the limited number of empty bands.
